# The vibrations of TbNd2Zr3

TbNd2Zr3 is treated as an alloy, with no charges. These are the harmonic vibrations of its low states, in a learned interatomic potential.

## S1, at 0.0 meV/atom

Harmonic phonons, in a supercell of 120 atoms: the mean frequency is 3.03 THz and the highest 5.97 THz.
At Γ, in THz: 0.00 0.00 0.00 0.86 0.87 0.90 0.91 0.94 1.30 1.62 1.63 1.68 1.72 1.82 1.90 1.97 1.99 2.05 2.08 2.14 2.14 2.17 2.19 2.20 2.24 2.28 2.33 2.36 2.37 2.44 2.47 2.54 2.54 2.57 2.57 2.59 2.64 2.68 2.69 2.83 2.98 3.01 3.04 3.06 3.07 3.19 3.45 3.49 3.55 3.65 3.79 3.91 3.94 4.09 4.26 4.36 4.54 4.55 4.65 4.66 4.73 4.80 4.80 5.00 5.01 5.04 5.05 5.09 5.36 5.59 5.91 5.97
At the few wave vectors tested for instability, no mode lies below 0.3i THz.
The zero-point energy is 18.8 meV/atom. The vibrational free energy is -64.3 meV/atom at 300 K and -450.9 at 900 K, with entropies of 5.56 and 8.82 k per atom.

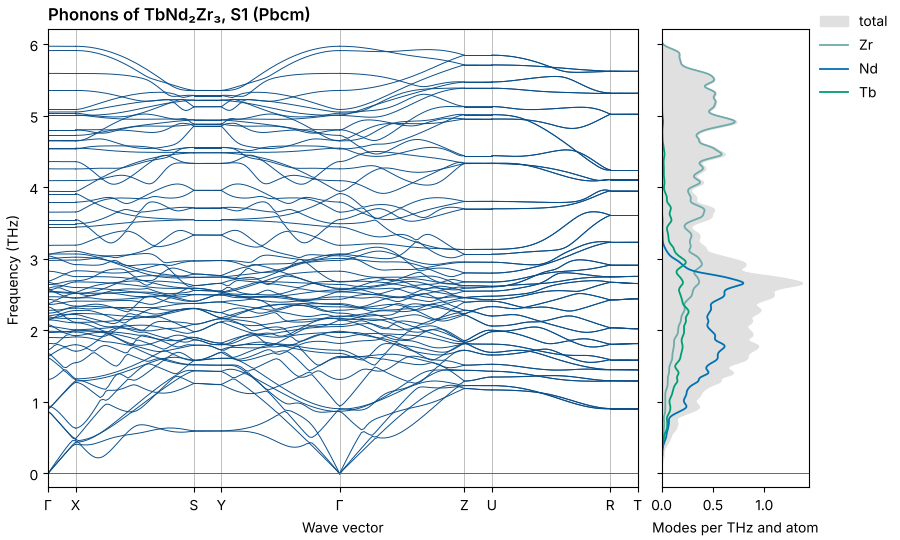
The phonon dispersion of S1, the lowest state, and its density of states by element, from finite displacements in a supercell of 768 atoms in the learned potential, with no splitting of longitudinal and transverse optical modes at Γ. No branch is imaginary. The top tenth of the frequency range, which ends near 6.0 THz, is 100% Zr by kinetic energy, and the lowest 15% of the modes are 63% Nd and 25% Tb.

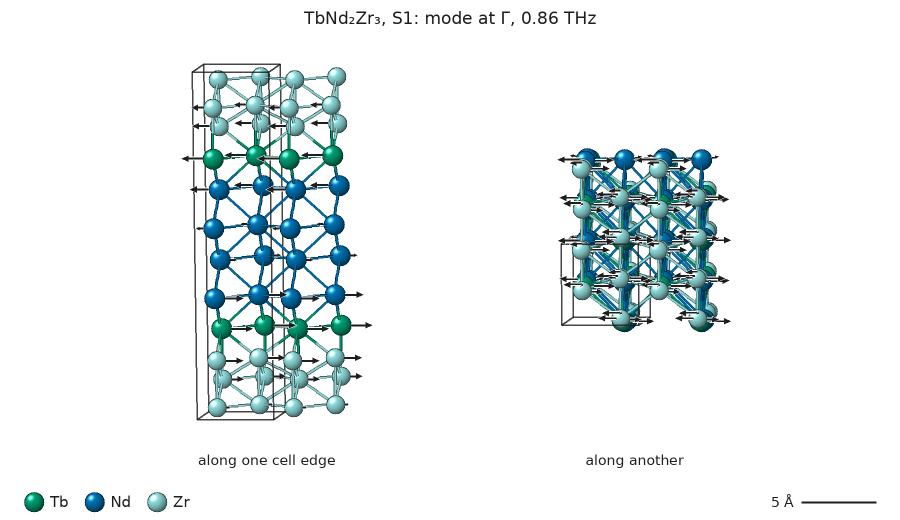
The lowest optical mode at Γ, in S1: 0.86 THz (29 cm⁻¹). By kinetic energy it is 42% Tb, 33% Nd and 25% Zr. The arrows give the atoms' displacements, much enlarged and seen along two edges of the cell. Those under 15% of the largest are left out.

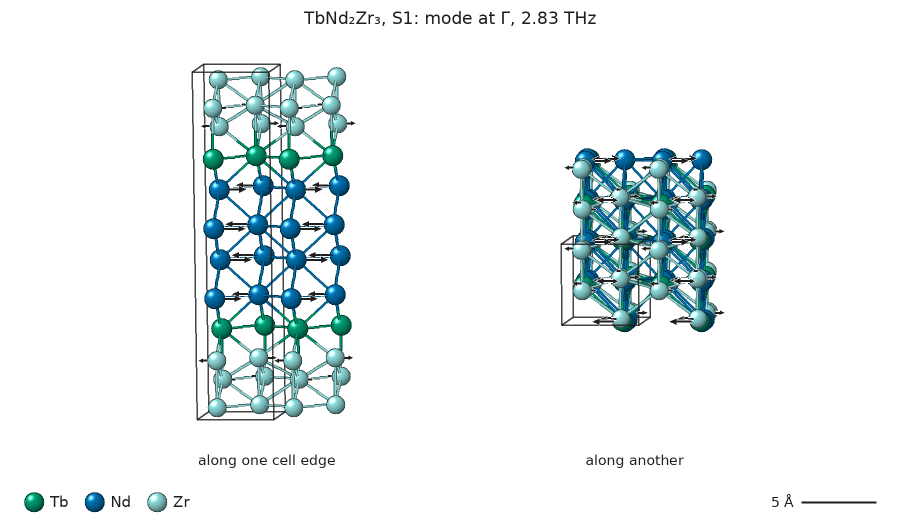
The mode at Γ in which Nd carries most of the motion, in S1: 2.83 THz (94 cm⁻¹). By kinetic energy it is 91% Nd. The arrows give the atoms' displacements, much enlarged and seen along two edges of the cell. Those under 15% of the largest are left out.

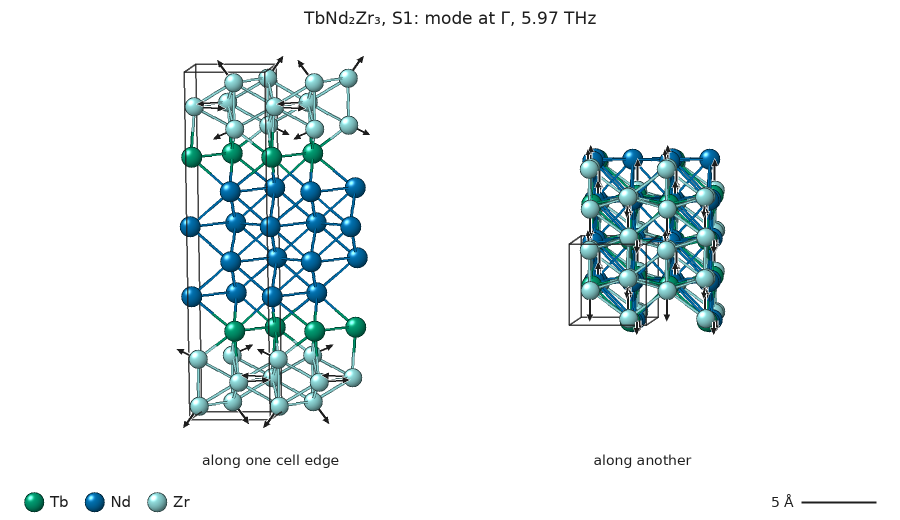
The highest mode at Γ, in S1: 5.97 THz (199 cm⁻¹). By kinetic energy it is 99% Zr. The arrows give the atoms' displacements, much enlarged and seen along two edges of the cell. Those under 15% of the largest are left out.
